# Local structure and the atoms' vibrations: BaReMo5, polymorph F1

BaReMo5 is treated as an alloy, with no charges.

The phonons here are calculated in the learned interatomic potential that was used for the structure search.

Total scattering and X-ray absorption fine structure see distances between atoms, blurred by vibration. Neighbours tend to move together, so the blur is less than their separate motions would give. For two atoms joined by the unit vector d, the mean square relative displacement is σ² = d·U₁·d + d·U₂·d − 2⟨(d·u₁)(d·u₂)⟩, where U is an atom's own mean square displacement and the last term is summed over all the phonons with their phases.

Polymorph F1 is an ensemble of orderings. This covers ordering F1-1 (P4mm, 42 atoms) and ordering F1-345 (Pmm2, 42 atoms), which stand for 65% and 33% of its weight at 300 K, each for itself and for any uncalculated orderings that are assigned to it.

## Ordering F1-1

The phonons are the learned potential's, from a supercell of 2520 atoms and a mesh of 16×16×2 wave vectors. Distances are those of its static structure, with no thermal expansion.

### Near contacts

Each row is a set of contacts that symmetry makes equal, in the first shell of its two elements. Two elements are listed if their shortest distance is within 1.25 times the larger of their nearest-neighbour distances. A shell ends at the widest gap in their distances that begins within 1.35 times the shortest. σ² is in Å². The last column is the share of the two atoms' separate motion at 300 K that their moving together removes.

| Pair | Length (Å) | In the primitive cell | σ² at 20 K | σ² at 100 K | σ² at 200 K | σ² at 300 K | σ² at 450 K | σ² at 600 K | Correlation |
| --- | --- | --- | --- | --- | --- | --- | --- | --- | --- |
| Mo–Mo | 2.688 | 4 | 0.0017 | 0.0019 | 0.0027 | 0.0038 | 0.0054 | 0.0071 | 41% |
| Mo–Mo | 2.689 | 4 | 0.0017 | 0.0019 | 0.0027 | 0.0038 | 0.0055 | 0.0072 | 41% |
| Mo–Mo | 2.699 | 4 | 0.0017 | 0.0019 | 0.0027 | 0.0037 | 0.0053 | 0.0070 | 39% |
| Mo–Mo | 2.702 | 4 | 0.0017 | 0.0019 | 0.0027 | 0.0037 | 0.0053 | 0.0070 | 39% |
| Mo–Mo | 2.706 | 4 | 0.0017 | 0.0019 | 0.0028 | 0.0038 | 0.0055 | 0.0072 | 36% |
| Mo–Mo | 2.709 | 4 | 0.0017 | 0.0019 | 0.0027 | 0.0037 | 0.0053 | 0.0070 | 37% |
| Mo–Mo | 2.714 | 4 | 0.0017 | 0.0019 | 0.0028 | 0.0039 | 0.0056 | 0.0073 | 35% |
| Mo–Mo | 2.715 | 4 | 0.0017 | 0.0019 | 0.0028 | 0.0039 | 0.0055 | 0.0073 | 34% |
| Mo–Mo | 2.715 | 4 | 0.0017 | 0.0019 | 0.0028 | 0.0038 | 0.0055 | 0.0073 | 34% |
| Mo–Mo | 2.715 | 4 | 0.0017 | 0.0019 | 0.0028 | 0.0038 | 0.0055 | 0.0073 | 35% |
| Mo–Mo | 2.715 | 4 | 0.0017 | 0.0019 | 0.0027 | 0.0037 | 0.0054 | 0.0070 | 36% |
| Mo–Mo | 2.717 | 4 | 0.0017 | 0.0019 | 0.0028 | 0.0038 | 0.0055 | 0.0072 | 35% |
| Mo–Mo | 2.720 | 4 | 0.0017 | 0.0019 | 0.0028 | 0.0039 | 0.0056 | 0.0073 | 34% |
| Mo–Mo | 2.721 | 4 | 0.0017 | 0.0019 | 0.0028 | 0.0039 | 0.0056 | 0.0073 | 34% |
| Mo–Mo | 2.721 | 4 | 0.0017 | 0.0019 | 0.0028 | 0.0039 | 0.0056 | 0.0074 | 35% |
| Mo–Mo | 2.723 | 4 | 0.0017 | 0.0019 | 0.0028 | 0.0039 | 0.0056 | 0.0074 | 35% |
| Mo–Mo | 2.724 | 4 | 0.0017 | 0.0019 | 0.0027 | 0.0038 | 0.0054 | 0.0072 | 35% |
| Mo–Mo | 2.725 | 4 | 0.0017 | 0.0019 | 0.0028 | 0.0039 | 0.0056 | 0.0073 | 34% |
| Mo–Mo | 2.726 | 4 | 0.0017 | 0.0019 | 0.0028 | 0.0039 | 0.0056 | 0.0073 | 37% |
| Mo–Mo | 2.728 | 4 | 0.0017 | 0.0019 | 0.0028 | 0.0038 | 0.0055 | 0.0073 | 37% |
| Mo–Mo | 2.734 | 4 | 0.0017 | 0.0019 | 0.0028 | 0.0039 | 0.0056 | 0.0074 | 35% |
| Mo–Mo | 2.734 | 4 | 0.0017 | 0.0019 | 0.0027 | 0.0038 | 0.0055 | 0.0072 | 36% |
| Mo–Mo | 2.756 | 4 | 0.0018 | 0.0021 | 0.0032 | 0.0045 | 0.0065 | 0.0086 | 39% |
| Mo–Mo | 2.756 | 4 | 0.0018 | 0.0021 | 0.0032 | 0.0045 | 0.0065 | 0.0085 | 39% |
| Mo–Mo | 3.110 | 1 | 0.0016 | 0.0018 | 0.0026 | 0.0036 | 0.0051 | 0.0067 | 46% |
| Mo–Mo | 3.113 | 1 | 0.0016 | 0.0018 | 0.0026 | 0.0035 | 0.0051 | 0.0066 | 47% |
| Mo–Mo | 3.134 | 4 | 0.0017 | 0.0019 | 0.0027 | 0.0038 | 0.0054 | 0.0071 | 35% |
| Mo–Mo | 3.134 | 4 | 0.0019 | 0.0023 | 0.0034 | 0.0048 | 0.0070 | 0.0093 | 37% |
| Mo–Mo | 3.134 | 4 | 0.0017 | 0.0019 | 0.0027 | 0.0038 | 0.0055 | 0.0072 | 33% |
| Mo–Mo | 3.134 | 4 | 0.0016 | 0.0018 | 0.0026 | 0.0036 | 0.0052 | 0.0068 | 35% |
| Mo–Mo | 3.134 | 4 | 0.0017 | 0.0019 | 0.0027 | 0.0038 | 0.0054 | 0.0072 | 33% |
| Mo–Mo | 3.134 | 4 | 0.0016 | 0.0018 | 0.0026 | 0.0036 | 0.0052 | 0.0068 | 33% |
| Mo–Mo | 3.134 | 4 | 0.0017 | 0.0019 | 0.0027 | 0.0038 | 0.0055 | 0.0072 | 33% |
| Mo–Mo | 3.134 | 4 | 0.0016 | 0.0018 | 0.0026 | 0.0036 | 0.0052 | 0.0068 | 34% |
| Mo–Mo | 3.134 | 4 | 0.0017 | 0.0019 | 0.0027 | 0.0037 | 0.0054 | 0.0071 | 33% |
| Mo–Mo | 3.134 | 4 | 0.0017 | 0.0019 | 0.0027 | 0.0037 | 0.0054 | 0.0071 | 36% |
| Mo–Mo | 3.134 | 4 | 0.0016 | 0.0018 | 0.0026 | 0.0036 | 0.0051 | 0.0067 | 35% |
| Mo–Mo | 3.134 | 4 | 0.0016 | 0.0018 | 0.0026 | 0.0036 | 0.0052 | 0.0068 | 34% |
| Mo–Mo | 3.134 | 4 | 0.0019 | 0.0023 | 0.0034 | 0.0048 | 0.0070 | 0.0092 | 37% |
| Mo–Mo | 3.135 | 1 | 0.0016 | 0.0019 | 0.0027 | 0.0037 | 0.0053 | 0.0069 | 43% |
| Mo–Mo | 3.141 | 2 | 0.0017 | 0.0019 | 0.0028 | 0.0039 | 0.0056 | 0.0074 | 43% |
| Mo–Mo | 3.142 | 1 | 0.0017 | 0.0019 | 0.0027 | 0.0037 | 0.0053 | 0.0070 | 43% |
| Mo–Mo | 3.144 | 1 | 0.0017 | 0.0019 | 0.0027 | 0.0037 | 0.0054 | 0.0071 | 42% |
| Mo–Mo | 3.147 | 2 | 0.0017 | 0.0019 | 0.0028 | 0.0039 | 0.0056 | 0.0073 | 41% |
| Mo–Mo | 3.147 | 2 | 0.0017 | 0.0019 | 0.0028 | 0.0039 | 0.0056 | 0.0074 | 41% |
| Mo–Mo | 3.148 | 2 | 0.0017 | 0.0019 | 0.0028 | 0.0039 | 0.0056 | 0.0074 | 41% |
| Mo–Mo | 3.148 | 1 | 0.0017 | 0.0019 | 0.0027 | 0.0038 | 0.0054 | 0.0071 | 41% |
| Mo–Mo | 3.149 | 2 | 0.0017 | 0.0019 | 0.0028 | 0.0038 | 0.0055 | 0.0073 | 43% |
| Mo–Mo | 3.154 | 1 | 0.0017 | 0.0019 | 0.0027 | 0.0038 | 0.0055 | 0.0072 | 41% |
| Mo–Mo | 3.156 | 2 | 0.0017 | 0.0019 | 0.0028 | 0.0038 | 0.0055 | 0.0073 | 42% |
| Mo–Mo | 3.160 | 2 | 0.0018 | 0.0021 | 0.0032 | 0.0044 | 0.0064 | 0.0084 | 43% |
| Mo–Mo | 3.161 | 2 | 0.0018 | 0.0021 | 0.0032 | 0.0044 | 0.0064 | 0.0084 | 43% |
| Mo–Mo | 3.171 | 1 | 0.0017 | 0.0020 | 0.0028 | 0.0039 | 0.0057 | 0.0075 | 42% |
| Ba–Mo | 3.590 | 4 | 0.0024 | 0.0041 | 0.0071 | 0.0104 | 0.0154 | 0.0205 | 28% |
| Ba–Mo | 3.590 | 4 | 0.0024 | 0.0041 | 0.0071 | 0.0104 | 0.0154 | 0.0205 | 28% |
| Re–Mo | 2.576 | 4 | 0.0016 | 0.0020 | 0.0032 | 0.0045 | 0.0066 | 0.0087 | 50% |
| Re–Mo | 2.576 | 4 | 0.0016 | 0.0020 | 0.0032 | 0.0045 | 0.0066 | 0.0087 | 50% |
| Re–Mo | 2.685 | 4 | 0.0015 | 0.0019 | 0.0029 | 0.0041 | 0.0060 | 0.0079 | 45% |
| Re–Mo | 2.686 | 4 | 0.0015 | 0.0019 | 0.0029 | 0.0041 | 0.0060 | 0.0079 | 45% |
| Re–Mo | 2.712 | 4 | 0.0015 | 0.0018 | 0.0028 | 0.0039 | 0.0056 | 0.0074 | 36% |
| Re–Mo | 2.715 | 4 | 0.0015 | 0.0018 | 0.0028 | 0.0039 | 0.0056 | 0.0074 | 35% |
| Re–Mo | 2.721 | 4 | 0.0015 | 0.0018 | 0.0028 | 0.0039 | 0.0057 | 0.0075 | 34% |
| Re–Mo | 2.724 | 4 | 0.0015 | 0.0018 | 0.0028 | 0.0039 | 0.0057 | 0.0076 | 34% |
| Re–Mo | 2.759 | 4 | 0.0015 | 0.0019 | 0.0029 | 0.0042 | 0.0061 | 0.0080 | 38% |
| Re–Mo | 2.760 | 4 | 0.0015 | 0.0019 | 0.0029 | 0.0042 | 0.0061 | 0.0080 | 38% |
| Re–Mo | 2.951 | 1 | 0.0015 | 0.0019 | 0.0030 | 0.0043 | 0.0062 | 0.0082 | 47% |
| Re–Mo | 2.952 | 1 | 0.0015 | 0.0019 | 0.0030 | 0.0042 | 0.0062 | 0.0082 | 47% |
| Re–Mo | 3.134 | 4 | 0.0015 | 0.0018 | 0.0028 | 0.0039 | 0.0058 | 0.0076 | 32% |
| Re–Mo | 3.134 | 4 | 0.0015 | 0.0018 | 0.0028 | 0.0039 | 0.0057 | 0.0076 | 31% |
| Re–Mo | 3.136 | 4 | 0.0015 | 0.0019 | 0.0030 | 0.0043 | 0.0062 | 0.0082 | 34% |
| Re–Mo | 3.136 | 4 | 0.0015 | 0.0019 | 0.0030 | 0.0043 | 0.0062 | 0.0082 | 34% |
| Re–Mo | 3.147 | 1 | 0.0015 | 0.0018 | 0.0028 | 0.0040 | 0.0058 | 0.0076 | 40% |
| Re–Mo | 3.150 | 1 | 0.0015 | 0.0018 | 0.0028 | 0.0039 | 0.0057 | 0.0075 | 40% |
| Re–Mo | 3.152 | 1 | 0.0015 | 0.0019 | 0.0029 | 0.0040 | 0.0059 | 0.0078 | 40% |
| Re–Mo | 3.164 | 1 | 0.0015 | 0.0019 | 0.0029 | 0.0041 | 0.0060 | 0.0080 | 40% |
| Re–Mo | 3.184 | 1 | 0.0016 | 0.0021 | 0.0033 | 0.0047 | 0.0068 | 0.0090 | 40% |
| Re–Mo | 3.191 | 1 | 0.0016 | 0.0021 | 0.0033 | 0.0047 | 0.0068 | 0.0090 | 40% |
| Ba–Ba | 4.233 | 4 | 0.0041 | 0.0106 | 0.0204 | 0.0303 | 0.0453 | 0.0604 | 27% |
| Ba–Ba | 4.234 | 4 | 0.0041 | 0.0106 | 0.0204 | 0.0303 | 0.0453 | 0.0603 | 27% |
| Ba–Ba | 4.411 | 4 | 0.0048 | 0.0130 | 0.0251 | 0.0375 | 0.0560 | 0.0746 | 39% |
| Ba–Ba | 4.411 | 4 | 0.0048 | 0.0130 | 0.0251 | 0.0375 | 0.0560 | 0.0746 | 39% |
| Ba–Ba | 4.432 | 2 | 0.0045 | 0.0118 | 0.0227 | 0.0338 | 0.0506 | 0.0674 | 35% |
| Ba–Ba | 4.432 | 2 | 0.0048 | 0.0129 | 0.0250 | 0.0373 | 0.0558 | 0.0743 | 37% |
| Ba–Ba | 4.432 | 2 | 0.0034 | 0.0073 | 0.0137 | 0.0203 | 0.0302 | 0.0402 | 14% |
| Ba–Ba | 4.432 | 2 | 0.0034 | 0.0073 | 0.0137 | 0.0203 | 0.0303 | 0.0403 | 14% |
| Ba–Ba | 4.432 | 2 | 0.0048 | 0.0129 | 0.0250 | 0.0373 | 0.0558 | 0.0743 | 37% |
| Ba–Ba | 4.432 | 2 | 0.0045 | 0.0118 | 0.0227 | 0.0339 | 0.0506 | 0.0674 | 35% |
| Ba–Ba | 4.436 | 4 | 0.0048 | 0.0129 | 0.0250 | 0.0372 | 0.0557 | 0.0742 | 38% |
| Ba–Re | 3.479 | 4 | 0.0023 | 0.0043 | 0.0079 | 0.0117 | 0.0174 | 0.0231 | 29% |
| Ba–Re | 3.479 | 4 | 0.0023 | 0.0043 | 0.0079 | 0.0117 | 0.0174 | 0.0231 | 29% |
| Ba–Re | 4.340 | 1 | 0.0024 | 0.0044 | 0.0082 | 0.0120 | 0.0179 | 0.0238 | 12% |
| Ba–Re | 4.342 | 1 | 0.0024 | 0.0044 | 0.0081 | 0.0120 | 0.0179 | 0.0237 | 11% |
| Ba–Re | 4.356 | 1 | 0.0047 | 0.0145 | 0.0282 | 0.0421 | 0.0629 | 0.0839 | −3% |
| Ba–Re | 4.357 | 1 | 0.0047 | 0.0145 | 0.0282 | 0.0420 | 0.0629 | 0.0838 | −3% |

Where a shell is narrow, a measurement sees its thermal σ² and the static variance of its lengths added together. By kind, and split at any gap of over 0.2 Å, these are:

| Pair | Contacts in the primitive cell | Mean length (Å) | Static variance (Å²) | Thermal σ² at 20 K (Å²) | At 300 K | Range of lengths (Å) | Range of σ² at 300 K |
| --- | --- | --- | --- | --- | --- | --- | --- |
| Mo–Mo from 2.69 Å | 96 | 2.719 | 0.0003 | 0.0017 | 0.0039 | 2.688 to 2.756 | 0.0037 to 0.0045 |
| Mo–Mo from 3.11 Å | 76 | 3.138 | 0.0001 | 0.0017 | 0.0039 | 3.110 to 3.171 | 0.0035 to 0.0048 |
| Ba–Mo | 8 | 3.590 | 0.0000 | 0.0024 | 0.0104 | 3.590 to 3.590 | 0.0104 to 0.0104 |
| Re–Mo | 64 | 2.855 | 0.0481 | 0.0015 | 0.0041 | 2.576 to 3.191 | 0.0039 to 0.0047 |
| Ba–Ba | 32 | 4.378 | 0.0070 | 0.0044 | 0.0330 | 4.233 to 4.436 | 0.0203 to 0.0375 |
| Ba–Re from 3.48 Å | 8 | 3.479 | 0.0000 | 0.0023 | 0.0117 | 3.479 to 3.479 | 0.0117 to 0.0117 |
| Ba–Re from 4.34 Å | 4 | 4.349 | 0.0001 | 0.0035 | 0.0270 | 4.340 to 4.357 | 0.0120 to 0.0421 |

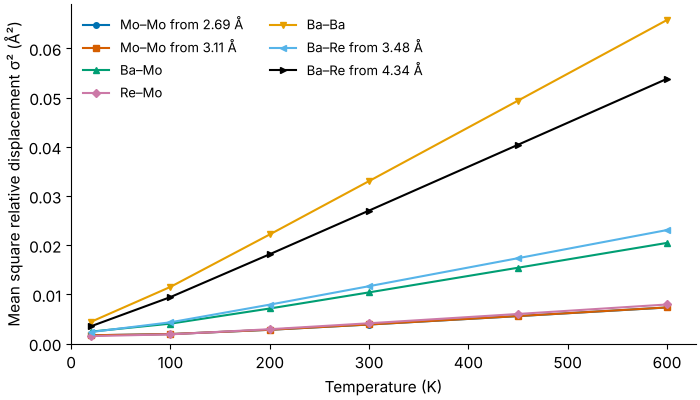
The mean σ² of each kind of near contact in ordering F1-1. A stiff bond has a small value that rises slowly.

### Pair distribution

Every pair within 13.5 Å adds a Gaussian of variance σ² at its distance. With ρᵢⱼ(r) the pairs of two elements per Å and per atom, each counted from both of its atoms, ρ the atoms per Å³ and w an element's weight, G(r) = Σ wᵢ·wⱼ·ρᵢⱼ(r)/(⟨w⟩²·r) − 4πr·ρ. Here ρ = 1/21.465. For X-rays w is taken as the atomic number, and for neutrons it is the natural element's scattering length in pymatgen's table. At 300 K, in 1/Å²:

| r (Å) | X-rays | neutrons |
| --- | --- | --- |
| 1.20 | −0.70 | −0.70 |
| 1.30 | −0.76 | −0.76 |
| 1.40 | −0.82 | −0.82 |
| 1.50 | −0.88 | −0.88 |
| 1.60 | −0.94 | −0.94 |
| 1.70 | −1.00 | −1.00 |
| 1.80 | −1.05 | −1.05 |
| 1.90 | −1.11 | −1.11 |
| 2.00 | −1.17 | −1.17 |
| 2.10 | −1.23 | −1.23 |
| 2.20 | −1.29 | −1.29 |
| 2.30 | −1.35 | −1.35 |
| 2.40 | −1.37 | −1.37 |
| 2.50 | −0.78 | −0.78 |
| 2.60 | 2.00 | 2.43 |
| 2.70 | 10.34 | 12.57 |
| 2.80 | 3.85 | 4.84 |
| 2.90 | −1.21 | −1.16 |
| 3.00 | −0.79 | −0.64 |
| 3.10 | 5.01 | 6.37 |
| 3.20 | 3.20 | 4.16 |
| 3.30 | −1.37 | −1.40 |
| 3.40 | −1.35 | −1.61 |
| 3.50 | −1.06 | −1.44 |
| 3.60 | −1.33 | −1.60 |
| 3.70 | −1.86 | −1.95 |
| 3.80 | −2.15 | −2.18 |
| 3.90 | −2.21 | −2.25 |
| 4.00 | −2.13 | −2.25 |
| 4.10 | −1.67 | −1.98 |
| 4.20 | −0.56 | −1.24 |
| 4.30 | 0.83 | 0.33 |
| 4.40 | 7.63 | 8.50 |
| 4.50 | 5.46 | 6.11 |
| 4.60 | −1.25 | −1.44 |
| 4.70 | −2.48 | −2.62 |
| 4.80 | −2.69 | −2.75 |
| 4.90 | −2.55 | −2.57 |
| 5.00 | −1.80 | −1.76 |
| 5.10 | 3.78 | 4.87 |
| 5.20 | 14.25 | 17.44 |
| 5.30 | 5.10 | 6.47 |
| 5.40 | 2.33 | 3.28 |
| 5.50 | 0.64 | 1.23 |
| 5.60 | −2.50 | −2.55 |
| 5.70 | −2.79 | −2.94 |
| 5.80 | −2.95 | −3.09 |
| 5.90 | −3.09 | −3.23 |
| 6.00 | −2.94 | −3.15 |
| 6.10 | −2.41 | −2.77 |
| 6.20 | −0.20 | −0.42 |
| 6.30 | 1.01 | 1.01 |
| 6.40 | −2.09 | −2.29 |
| 6.50 | −3.33 | −3.48 |
| 6.60 | −3.13 | −3.18 |
| 6.70 | −0.91 | −0.57 |
| 6.80 | 7.18 | 9.19 |
| 6.90 | 8.29 | 10.50 |
| 7.00 | 8.81 | 11.12 |
| 7.10 | 2.81 | 3.67 |
| 7.20 | −2.55 | −2.89 |
| 7.30 | −3.22 | −3.67 |
| 7.40 | −2.89 | −3.46 |
| 7.50 | −1.36 | −2.18 |
| 7.60 | 3.24 | 3.18 |
| 7.70 | 7.51 | 8.57 |
| 7.80 | 0.30 | 0.21 |
| 7.90 | −3.04 | −3.41 |
| 8.00 | −1.78 | −1.75 |

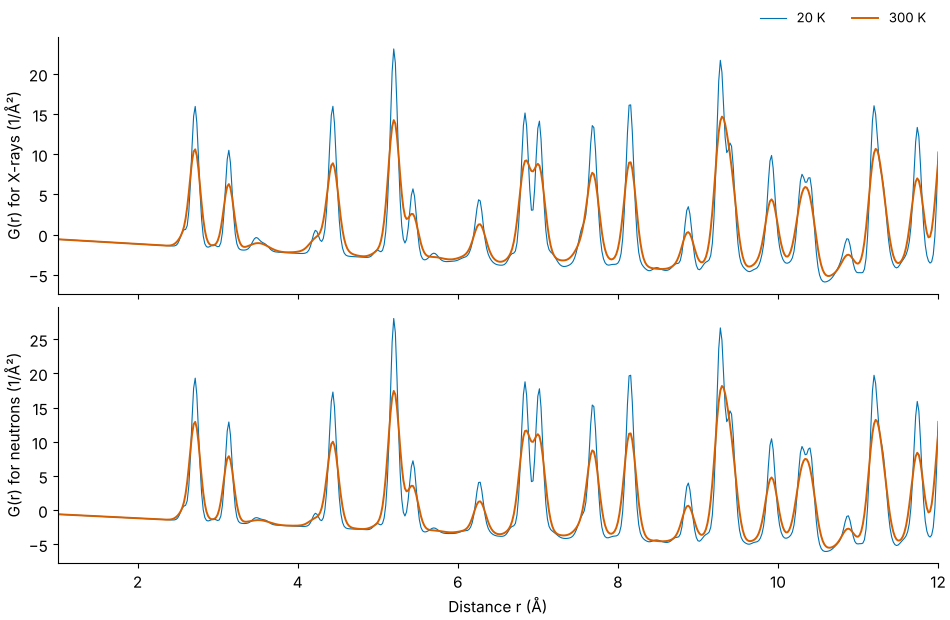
The reduced pair distribution function of ordering F1-1 at 20 and 300 K, weighted for X-rays and for neutrons. The peaks' widths come from harmonic vibration alone, with no instrument's blur.

### Kinetic energies and isotopes

An atom's kinetic energy K is half of its share of every mode's energy, and its mean force constant is its mass times its mean square angular frequency. K exceeds the classical 3kT/2 by an amount that, when hot, goes as the force constant over the mass, so among one element's sites the stiffest draws the heavy isotopes most. Modes too soft to count elsewhere are given their classical energy here. For a nominal isotope one unit heavier than the element's mean mass m, whether or not it has one, ln β = (K/kT − 3/2)/(m + 1), to first order in the mass. For the first site below at 300 K that is (41.764/25.852 − 1.5)/(95.95 + 1) = 1.19×10⁻³. Between two phases at equilibrium the difference of their 1000 ln β is the vibrational part of the fractionation, per thousand. In the heaviest elements the nucleus's size matters more.

| Element | Atoms | Nearest neighbour (Å) | K at 20 K (meV) | K at 300 K | K at 600 K | Force constant (N/m) | 1000 ln β at 300 K | At 600 K |
| --- | --- | --- | --- | --- | --- | --- | --- | --- |
| Mo | 2 | 2.689 | 18.347 | 41.764 | 79.069 | 231 | 1.19 | 0.30 |
| Mo | 2 | 2.576 | 16.888 | 41.337 | 78.851 | 198 | 1.02 | 0.26 |
| Mo | 2 | 2.706 | 18.204 | 41.716 | 79.045 | 227 | 1.17 | 0.30 |
| Mo | 1 | 2.699 | 18.637 | 41.855 | 79.116 | 238 | 1.23 | 0.31 |
| Mo | 2 | 2.715 | 18.181 | 41.709 | 79.041 | 227 | 1.17 | 0.30 |
| Mo | 1 | 2.715 | 18.502 | 41.805 | 79.090 | 234 | 1.21 | 0.31 |
| Mo | 2 | 2.714 | 18.164 | 41.704 | 79.038 | 227 | 1.17 | 0.30 |
| Mo | 1 | 2.717 | 18.553 | 41.823 | 79.099 | 236 | 1.21 | 0.31 |
| Mo | 2 | 2.715 | 18.227 | 41.724 | 79.049 | 228 | 1.18 | 0.30 |
| Mo | 2 | 2.688 | 18.401 | 41.781 | 79.078 | 233 | 1.20 | 0.30 |
| Mo | 1 | 2.709 | 18.690 | 41.873 | 79.125 | 240 | 1.23 | 0.31 |
| Mo | 2 | 2.709 | 18.551 | 41.826 | 79.101 | 236 | 1.22 | 0.31 |
| Mo | 2 | 2.576 | 16.900 | 41.341 | 78.852 | 198 | 1.02 | 0.26 |
| Mo | 1 | 2.688 | 18.113 | 41.697 | 79.035 | 226 | 1.16 | 0.29 |
| Mo | 1 | 2.689 | 18.079 | 41.686 | 79.029 | 225 | 1.16 | 0.29 |
| Mo | 1 | 2.714 | 18.101 | 41.677 | 79.024 | 224 | 1.16 | 0.29 |
| Mo | 1 | 2.706 | 18.516 | 41.818 | 79.097 | 236 | 1.21 | 0.31 |
| Mo | 1 | 2.715 | 18.349 | 41.762 | 79.068 | 231 | 1.19 | 0.30 |
| Mo | 1 | 2.715 | 18.514 | 41.815 | 79.095 | 235 | 1.21 | 0.31 |
| Mo | 1 | 2.715 | 18.120 | 41.683 | 79.027 | 225 | 1.16 | 0.29 |
| Mo | 1 | 2.702 | 18.680 | 41.870 | 79.123 | 240 | 1.23 | 0.31 |
| Ba | 1 | 4.234 | 5.055 | 38.990 | 77.662 | 23 | 0.06 | 0.01 |
| Ba | 1 | 4.411 | 5.151 | 38.997 | 77.666 | 24 | 0.06 | 0.02 |
| Ba | 1 | 3.479 | 7.431 | 39.272 | 77.804 | 54 | 0.14 | 0.03 |
| Ba | 1 | 3.479 | 7.431 | 39.272 | 77.804 | 54 | 0.14 | 0.03 |
| Ba | 1 | 4.411 | 5.151 | 38.997 | 77.666 | 24 | 0.06 | 0.02 |
| Ba | 1 | 4.233 | 5.055 | 38.990 | 77.662 | 23 | 0.06 | 0.01 |
| Re | 1 | 2.686 | 12.247 | 40.160 | 78.252 | 206 | 0.29 | 0.07 |
| Re | 1 | 2.712 | 12.605 | 40.224 | 78.284 | 216 | 0.30 | 0.08 |
| Re | 1 | 2.715 | 12.645 | 40.233 | 78.289 | 217 | 0.30 | 0.08 |
| Re | 1 | 2.576 | 10.385 | 39.811 | 78.076 | 154 | 0.21 | 0.05 |
| Re | 1 | 2.576 | 10.377 | 39.809 | 78.075 | 154 | 0.21 | 0.05 |
| Re | 1 | 2.685 | 12.240 | 40.158 | 78.251 | 206 | 0.29 | 0.07 |

## Ordering F1-345

The phonons are the learned potential's, from a supercell of 2520 atoms and a mesh of 16×16×2 wave vectors. Distances are those of its static structure, with no thermal expansion.

### Near contacts

Each row is a set of contacts that symmetry makes equal, in the first shell of its two elements. Two elements are listed if their shortest distance is within 1.25 times the larger of their nearest-neighbour distances. A shell ends at the widest gap in their distances that begins within 1.35 times the shortest. σ² is in Å². The last column is the share of the two atoms' separate motion at 300 K that their moving together removes.

| Pair | Length (Å) | In the primitive cell | σ² at 20 K | σ² at 100 K | σ² at 200 K | σ² at 300 K | σ² at 450 K | σ² at 600 K | Correlation |
| --- | --- | --- | --- | --- | --- | --- | --- | --- | --- |
| Mo–Mo | 2.618 | 2 | 0.0020 | 0.0026 | 0.0040 | 0.0057 | 0.0083 | 0.0110 | 41% |
| Mo–Mo | 2.618 | 2 | 0.0020 | 0.0026 | 0.0040 | 0.0057 | 0.0083 | 0.0110 | 41% |
| Mo–Mo | 2.684 | 2 | 0.0017 | 0.0019 | 0.0028 | 0.0038 | 0.0055 | 0.0072 | 41% |
| Mo–Mo | 2.685 | 2 | 0.0017 | 0.0019 | 0.0028 | 0.0038 | 0.0055 | 0.0072 | 41% |
| Mo–Mo | 2.691 | 2 | 0.0017 | 0.0020 | 0.0028 | 0.0039 | 0.0057 | 0.0075 | 40% |
| Mo–Mo | 2.691 | 2 | 0.0017 | 0.0020 | 0.0028 | 0.0039 | 0.0057 | 0.0075 | 40% |
| Mo–Mo | 2.693 | 2 | 0.0017 | 0.0019 | 0.0028 | 0.0038 | 0.0055 | 0.0073 | 39% |
| Mo–Mo | 2.693 | 2 | 0.0017 | 0.0019 | 0.0028 | 0.0038 | 0.0055 | 0.0073 | 39% |
| Mo–Mo | 2.698 | 2 | 0.0017 | 0.0019 | 0.0028 | 0.0038 | 0.0055 | 0.0072 | 38% |
| Mo–Mo | 2.699 | 2 | 0.0017 | 0.0019 | 0.0028 | 0.0038 | 0.0055 | 0.0072 | 38% |
| Mo–Mo | 2.702 | 2 | 0.0017 | 0.0019 | 0.0028 | 0.0038 | 0.0055 | 0.0072 | 37% |
| Mo–Mo | 2.709 | 2 | 0.0017 | 0.0019 | 0.0028 | 0.0039 | 0.0056 | 0.0073 | 36% |
| Mo–Mo | 2.710 | 2 | 0.0017 | 0.0019 | 0.0028 | 0.0039 | 0.0056 | 0.0073 | 35% |
| Mo–Mo | 2.712 | 2 | 0.0017 | 0.0019 | 0.0028 | 0.0038 | 0.0055 | 0.0072 | 36% |
| Mo–Mo | 2.712 | 2 | 0.0017 | 0.0019 | 0.0028 | 0.0038 | 0.0055 | 0.0072 | 36% |
| Mo–Mo | 2.712 | 2 | 0.0017 | 0.0019 | 0.0028 | 0.0039 | 0.0056 | 0.0073 | 35% |
| Mo–Mo | 2.713 | 2 | 0.0017 | 0.0020 | 0.0029 | 0.0040 | 0.0057 | 0.0075 | 34% |
| Mo–Mo | 2.714 | 2 | 0.0017 | 0.0019 | 0.0027 | 0.0037 | 0.0054 | 0.0071 | 35% |
| Mo–Mo | 2.714 | 2 | 0.0017 | 0.0019 | 0.0027 | 0.0037 | 0.0054 | 0.0071 | 35% |
| Mo–Mo | 2.715 | 2 | 0.0017 | 0.0019 | 0.0027 | 0.0037 | 0.0054 | 0.0071 | 35% |
| Mo–Mo | 2.715 | 2 | 0.0017 | 0.0019 | 0.0027 | 0.0037 | 0.0054 | 0.0070 | 35% |
| Mo–Mo | 2.715 | 2 | 0.0017 | 0.0020 | 0.0029 | 0.0040 | 0.0057 | 0.0075 | 34% |
| Mo–Mo | 2.716 | 2 | 0.0017 | 0.0019 | 0.0028 | 0.0038 | 0.0055 | 0.0072 | 35% |
| Mo–Mo | 2.716 | 2 | 0.0017 | 0.0019 | 0.0028 | 0.0038 | 0.0055 | 0.0072 | 35% |
| Mo–Mo | 2.719 | 2 | 0.0017 | 0.0020 | 0.0028 | 0.0039 | 0.0057 | 0.0074 | 35% |
| Mo–Mo | 2.720 | 2 | 0.0017 | 0.0019 | 0.0028 | 0.0039 | 0.0056 | 0.0073 | 35% |
| Mo–Mo | 2.721 | 2 | 0.0017 | 0.0019 | 0.0028 | 0.0039 | 0.0056 | 0.0073 | 35% |
| Mo–Mo | 2.722 | 2 | 0.0017 | 0.0019 | 0.0028 | 0.0038 | 0.0055 | 0.0073 | 34% |
| Mo–Mo | 2.722 | 2 | 0.0017 | 0.0019 | 0.0027 | 0.0038 | 0.0054 | 0.0071 | 35% |
| Mo–Mo | 2.722 | 2 | 0.0017 | 0.0019 | 0.0027 | 0.0038 | 0.0054 | 0.0071 | 35% |
| Mo–Mo | 2.723 | 2 | 0.0017 | 0.0019 | 0.0028 | 0.0038 | 0.0055 | 0.0073 | 34% |
| Mo–Mo | 2.724 | 2 | 0.0017 | 0.0020 | 0.0029 | 0.0040 | 0.0058 | 0.0076 | 34% |
| Mo–Mo | 2.725 | 2 | 0.0017 | 0.0019 | 0.0028 | 0.0039 | 0.0056 | 0.0074 | 34% |
| Mo–Mo | 2.725 | 2 | 0.0017 | 0.0020 | 0.0029 | 0.0040 | 0.0058 | 0.0076 | 34% |
| Mo–Mo | 2.725 | 2 | 0.0017 | 0.0019 | 0.0028 | 0.0039 | 0.0056 | 0.0074 | 34% |
| Mo–Mo | 2.726 | 2 | 0.0017 | 0.0019 | 0.0027 | 0.0038 | 0.0054 | 0.0071 | 35% |
| Mo–Mo | 2.726 | 2 | 0.0017 | 0.0019 | 0.0027 | 0.0038 | 0.0054 | 0.0071 | 35% |
| Mo–Mo | 2.726 | 2 | 0.0017 | 0.0020 | 0.0029 | 0.0040 | 0.0057 | 0.0075 | 36% |
| Mo–Mo | 2.727 | 2 | 0.0017 | 0.0020 | 0.0029 | 0.0040 | 0.0057 | 0.0075 | 36% |
| Mo–Mo | 2.730 | 2 | 0.0017 | 0.0020 | 0.0028 | 0.0039 | 0.0057 | 0.0075 | 36% |
| Mo–Mo | 2.732 | 2 | 0.0017 | 0.0019 | 0.0028 | 0.0039 | 0.0057 | 0.0074 | 36% |
| Mo–Mo | 2.732 | 2 | 0.0017 | 0.0019 | 0.0028 | 0.0039 | 0.0057 | 0.0074 | 36% |
| Mo–Mo | 2.741 | 2 | 0.0018 | 0.0021 | 0.0032 | 0.0045 | 0.0065 | 0.0086 | 39% |
| Mo–Mo | 2.741 | 2 | 0.0018 | 0.0021 | 0.0032 | 0.0045 | 0.0065 | 0.0086 | 39% |
| Mo–Mo | 2.755 | 2 | 0.0018 | 0.0021 | 0.0032 | 0.0045 | 0.0065 | 0.0085 | 38% |
| Mo–Mo | 2.756 | 2 | 0.0018 | 0.0021 | 0.0032 | 0.0045 | 0.0065 | 0.0085 | 38% |
| Mo–Mo | 3.014 | 1 | 0.0017 | 0.0020 | 0.0030 | 0.0042 | 0.0060 | 0.0079 | 48% |
| Mo–Mo | 3.110 | 1 | 0.0016 | 0.0018 | 0.0026 | 0.0036 | 0.0052 | 0.0068 | 46% |
| Mo–Mo | 3.128 | 1 | 0.0017 | 0.0019 | 0.0028 | 0.0038 | 0.0055 | 0.0073 | 43% |
| Mo–Mo | 3.131 | 4 | 0.0017 | 0.0020 | 0.0029 | 0.0040 | 0.0057 | 0.0075 | 35% |
| Mo–Mo | 3.131 | 4 | 0.0019 | 0.0022 | 0.0034 | 0.0048 | 0.0069 | 0.0091 | 38% |
| Mo–Mo | 3.131 | 4 | 0.0016 | 0.0018 | 0.0026 | 0.0036 | 0.0051 | 0.0067 | 34% |
| Mo–Mo | 3.131 | 4 | 0.0017 | 0.0019 | 0.0027 | 0.0038 | 0.0054 | 0.0071 | 34% |
| Mo–Mo | 3.131 | 4 | 0.0017 | 0.0019 | 0.0027 | 0.0037 | 0.0054 | 0.0071 | 33% |
| Mo–Mo | 3.131 | 4 | 0.0016 | 0.0018 | 0.0026 | 0.0036 | 0.0051 | 0.0067 | 33% |
| Mo–Mo | 3.131 | 4 | 0.0016 | 0.0018 | 0.0026 | 0.0036 | 0.0052 | 0.0068 | 33% |
| Mo–Mo | 3.131 | 4 | 0.0017 | 0.0019 | 0.0027 | 0.0038 | 0.0054 | 0.0071 | 33% |
| Mo–Mo | 3.131 | 4 | 0.0017 | 0.0019 | 0.0027 | 0.0038 | 0.0054 | 0.0072 | 33% |
| Mo–Mo | 3.131 | 4 | 0.0017 | 0.0019 | 0.0027 | 0.0038 | 0.0054 | 0.0071 | 35% |
| Mo–Mo | 3.131 | 4 | 0.0017 | 0.0019 | 0.0027 | 0.0037 | 0.0054 | 0.0071 | 34% |
| Mo–Mo | 3.131 | 4 | 0.0019 | 0.0023 | 0.0034 | 0.0048 | 0.0070 | 0.0092 | 37% |
| Mo–Mo | 3.135 | 1 | 0.0017 | 0.0020 | 0.0029 | 0.0040 | 0.0058 | 0.0076 | 42% |
| Mo–Mo | 3.135 | 1 | 0.0017 | 0.0020 | 0.0029 | 0.0040 | 0.0058 | 0.0076 | 42% |
| Mo–Mo | 3.140 | 1 | 0.0017 | 0.0019 | 0.0028 | 0.0039 | 0.0056 | 0.0073 | 43% |
| Mo–Mo | 3.142 | 1 | 0.0017 | 0.0019 | 0.0028 | 0.0039 | 0.0057 | 0.0074 | 41% |
| Mo–Mo | 3.147 | 1 | 0.0018 | 0.0021 | 0.0032 | 0.0044 | 0.0064 | 0.0084 | 43% |
| Mo–Mo | 3.147 | 1 | 0.0018 | 0.0021 | 0.0032 | 0.0044 | 0.0064 | 0.0084 | 43% |
| Mo–Mo | 3.147 | 1 | 0.0017 | 0.0020 | 0.0028 | 0.0039 | 0.0057 | 0.0075 | 40% |
| Mo–Mo | 3.147 | 1 | 0.0017 | 0.0019 | 0.0028 | 0.0039 | 0.0056 | 0.0073 | 41% |
| Mo–Mo | 3.152 | 1 | 0.0017 | 0.0019 | 0.0028 | 0.0039 | 0.0056 | 0.0074 | 40% |
| Mo–Mo | 3.153 | 1 | 0.0017 | 0.0019 | 0.0027 | 0.0038 | 0.0055 | 0.0072 | 41% |
| Mo–Mo | 3.154 | 1 | 0.0017 | 0.0019 | 0.0027 | 0.0038 | 0.0054 | 0.0071 | 41% |
| Mo–Mo | 3.156 | 1 | 0.0017 | 0.0019 | 0.0028 | 0.0039 | 0.0056 | 0.0073 | 41% |
| Mo–Mo | 3.157 | 1 | 0.0017 | 0.0019 | 0.0028 | 0.0039 | 0.0055 | 0.0073 | 41% |
| Mo–Mo | 3.157 | 1 | 0.0018 | 0.0021 | 0.0032 | 0.0045 | 0.0065 | 0.0085 | 43% |
| Mo–Mo | 3.158 | 1 | 0.0017 | 0.0019 | 0.0028 | 0.0039 | 0.0056 | 0.0073 | 41% |
| Mo–Mo | 3.158 | 1 | 0.0017 | 0.0019 | 0.0028 | 0.0039 | 0.0056 | 0.0073 | 41% |
| Mo–Mo | 3.158 | 1 | 0.0017 | 0.0020 | 0.0030 | 0.0041 | 0.0059 | 0.0078 | 41% |
| Mo–Mo | 3.161 | 1 | 0.0018 | 0.0021 | 0.0032 | 0.0045 | 0.0065 | 0.0086 | 43% |
| Mo–Mo | 3.162 | 1 | 0.0017 | 0.0019 | 0.0028 | 0.0039 | 0.0056 | 0.0073 | 41% |
| Mo–Mo | 3.169 | 1 | 0.0017 | 0.0020 | 0.0029 | 0.0040 | 0.0057 | 0.0075 | 41% |
| Ba–Mo | 3.467 | 4 | 0.0027 | 0.0046 | 0.0082 | 0.0120 | 0.0177 | 0.0236 | 32% |
| Ba–Mo | 3.592 | 2 | 0.0024 | 0.0040 | 0.0071 | 0.0104 | 0.0154 | 0.0204 | 28% |
| Ba–Mo | 3.594 | 2 | 0.0024 | 0.0040 | 0.0071 | 0.0104 | 0.0154 | 0.0204 | 28% |
| Ba–Mo | 3.638 | 2 | 0.0025 | 0.0043 | 0.0077 | 0.0112 | 0.0166 | 0.0221 | 25% |
| Ba–Mo | 3.638 | 2 | 0.0025 | 0.0043 | 0.0077 | 0.0112 | 0.0166 | 0.0221 | 25% |
| Ba–Mo | 4.509 | 1 | 0.0044 | 0.0120 | 0.0230 | 0.0343 | 0.0512 | 0.0682 | 0% |
| Re–Mo | 2.574 | 2 | 0.0016 | 0.0020 | 0.0031 | 0.0045 | 0.0065 | 0.0086 | 50% |
| Re–Mo | 2.575 | 2 | 0.0016 | 0.0020 | 0.0031 | 0.0045 | 0.0065 | 0.0086 | 50% |
| Re–Mo | 2.676 | 2 | 0.0015 | 0.0018 | 0.0028 | 0.0040 | 0.0058 | 0.0076 | 46% |
| Re–Mo | 2.677 | 2 | 0.0015 | 0.0018 | 0.0028 | 0.0040 | 0.0058 | 0.0076 | 46% |
| Re–Mo | 2.684 | 2 | 0.0015 | 0.0019 | 0.0029 | 0.0041 | 0.0060 | 0.0079 | 45% |
| Re–Mo | 2.685 | 2 | 0.0015 | 0.0019 | 0.0029 | 0.0041 | 0.0060 | 0.0080 | 45% |
| Re–Mo | 2.703 | 2 | 0.0015 | 0.0018 | 0.0027 | 0.0038 | 0.0056 | 0.0074 | 37% |
| Re–Mo | 2.703 | 2 | 0.0015 | 0.0018 | 0.0027 | 0.0038 | 0.0056 | 0.0074 | 37% |
| Re–Mo | 2.703 | 2 | 0.0015 | 0.0018 | 0.0027 | 0.0038 | 0.0056 | 0.0074 | 37% |
| Re–Mo | 2.709 | 2 | 0.0015 | 0.0018 | 0.0028 | 0.0039 | 0.0057 | 0.0075 | 36% |
| Re–Mo | 2.714 | 2 | 0.0015 | 0.0018 | 0.0028 | 0.0039 | 0.0056 | 0.0074 | 35% |
| Re–Mo | 2.715 | 2 | 0.0015 | 0.0018 | 0.0028 | 0.0039 | 0.0056 | 0.0075 | 35% |
| Re–Mo | 2.716 | 2 | 0.0015 | 0.0018 | 0.0028 | 0.0039 | 0.0057 | 0.0075 | 34% |
| Re–Mo | 2.717 | 2 | 0.0015 | 0.0018 | 0.0028 | 0.0039 | 0.0057 | 0.0076 | 34% |
| Re–Mo | 2.719 | 2 | 0.0015 | 0.0018 | 0.0028 | 0.0040 | 0.0058 | 0.0076 | 35% |
| Re–Mo | 2.722 | 2 | 0.0015 | 0.0018 | 0.0028 | 0.0040 | 0.0059 | 0.0077 | 36% |
| Re–Mo | 2.722 | 2 | 0.0015 | 0.0018 | 0.0028 | 0.0040 | 0.0059 | 0.0077 | 36% |
| Re–Mo | 2.730 | 2 | 0.0015 | 0.0018 | 0.0028 | 0.0040 | 0.0058 | 0.0077 | 35% |
| Re–Mo | 2.755 | 2 | 0.0015 | 0.0019 | 0.0030 | 0.0042 | 0.0061 | 0.0080 | 38% |
| Re–Mo | 2.756 | 2 | 0.0015 | 0.0019 | 0.0030 | 0.0042 | 0.0061 | 0.0080 | 38% |
| Re–Mo | 2.757 | 2 | 0.0015 | 0.0019 | 0.0030 | 0.0043 | 0.0062 | 0.0082 | 37% |
| Re–Mo | 2.757 | 2 | 0.0015 | 0.0019 | 0.0030 | 0.0043 | 0.0062 | 0.0082 | 37% |
| Re–Mo | 2.955 | 1 | 0.0015 | 0.0019 | 0.0030 | 0.0043 | 0.0063 | 0.0083 | 46% |
| Re–Mo | 3.115 | 1 | 0.0014 | 0.0017 | 0.0027 | 0.0038 | 0.0055 | 0.0072 | 44% |
| Re–Mo | 3.131 | 4 | 0.0015 | 0.0018 | 0.0028 | 0.0039 | 0.0057 | 0.0075 | 33% |
| Re–Mo | 3.131 | 4 | 0.0015 | 0.0018 | 0.0028 | 0.0039 | 0.0057 | 0.0076 | 31% |
| Re–Mo | 3.131 | 4 | 0.0015 | 0.0018 | 0.0028 | 0.0040 | 0.0058 | 0.0077 | 31% |
| Re–Mo | 3.133 | 4 | 0.0015 | 0.0019 | 0.0030 | 0.0042 | 0.0062 | 0.0081 | 35% |
| Re–Mo | 3.133 | 4 | 0.0015 | 0.0019 | 0.0030 | 0.0043 | 0.0063 | 0.0083 | 34% |
| Re–Mo | 3.139 | 1 | 0.0015 | 0.0018 | 0.0027 | 0.0039 | 0.0056 | 0.0074 | 41% |
| Re–Mo | 3.142 | 1 | 0.0015 | 0.0019 | 0.0029 | 0.0041 | 0.0060 | 0.0080 | 40% |
| Re–Mo | 3.144 | 1 | 0.0015 | 0.0019 | 0.0029 | 0.0041 | 0.0059 | 0.0078 | 39% |
| Re–Mo | 3.150 | 1 | 0.0015 | 0.0019 | 0.0029 | 0.0041 | 0.0060 | 0.0079 | 39% |
| Re–Mo | 3.155 | 1 | 0.0015 | 0.0018 | 0.0028 | 0.0040 | 0.0058 | 0.0077 | 39% |
| Re–Mo | 3.177 | 1 | 0.0016 | 0.0020 | 0.0033 | 0.0046 | 0.0068 | 0.0090 | 39% |
| Re–Mo | 3.184 | 1 | 0.0016 | 0.0021 | 0.0034 | 0.0048 | 0.0071 | 0.0093 | 39% |
| Ba–Ba | 4.237 | 4 | 0.0041 | 0.0106 | 0.0204 | 0.0303 | 0.0453 | 0.0603 | 27% |
| Ba–Ba | 4.350 | 4 | 0.0042 | 0.0109 | 0.0209 | 0.0311 | 0.0465 | 0.0619 | 23% |
| Ba–Ba | 4.413 | 4 | 0.0048 | 0.0130 | 0.0252 | 0.0375 | 0.0561 | 0.0748 | 38% |
| Ba–Ba | 4.428 | 2 | 0.0047 | 0.0124 | 0.0239 | 0.0357 | 0.0533 | 0.0711 | 39% |
| Ba–Ba | 4.428 | 2 | 0.0048 | 0.0129 | 0.0249 | 0.0372 | 0.0556 | 0.0740 | 38% |
| Ba–Ba | 4.428 | 2 | 0.0034 | 0.0072 | 0.0136 | 0.0202 | 0.0301 | 0.0401 | 14% |
| Ba–Ba | 4.428 | 2 | 0.0034 | 0.0072 | 0.0135 | 0.0200 | 0.0298 | 0.0397 | 17% |
| Ba–Ba | 4.428 | 2 | 0.0048 | 0.0129 | 0.0249 | 0.0371 | 0.0556 | 0.0740 | 39% |
| Ba–Ba | 4.428 | 2 | 0.0045 | 0.0118 | 0.0227 | 0.0338 | 0.0505 | 0.0673 | 36% |
| Ba–Ba | 4.439 | 4 | 0.0049 | 0.0132 | 0.0255 | 0.0381 | 0.0570 | 0.0759 | 36% |
| Ba–Ba | 4.442 | 4 | 0.0048 | 0.0130 | 0.0251 | 0.0375 | 0.0560 | 0.0746 | 38% |
| Ba–Re | 3.478 | 4 | 0.0023 | 0.0043 | 0.0079 | 0.0116 | 0.0173 | 0.0230 | 29% |
| Ba–Re | 4.348 | 1 | 0.0024 | 0.0044 | 0.0081 | 0.0120 | 0.0179 | 0.0237 | 11% |
| Ba–Re | 4.371 | 1 | 0.0046 | 0.0143 | 0.0278 | 0.0415 | 0.0621 | 0.0828 | −3% |
| Ba–Re | 4.391 | 1 | 0.0025 | 0.0048 | 0.0088 | 0.0130 | 0.0194 | 0.0258 | 10% |

Where a shell is narrow, a measurement sees its thermal σ² and the static variance of its lengths added together. By kind, and split at any gap of over 0.2 Å, these are:

| Pair | Contacts in the primitive cell | Mean length (Å) | Static variance (Å²) | Thermal σ² at 20 K (Å²) | At 300 K | Range of lengths (Å) | Range of σ² at 300 K |
| --- | --- | --- | --- | --- | --- | --- | --- |
| Mo–Mo from 2.62 Å | 92 | 2.713 | 0.0007 | 0.0017 | 0.0040 | 2.618 to 2.756 | 0.0037 to 0.0057 |
| Mo–Mo from 3.01 Å | 71 | 3.135 | 0.0003 | 0.0017 | 0.0039 | 3.014 to 3.169 | 0.0036 to 0.0048 |
| Ba–Mo from 3.47 Å | 12 | 3.566 | 0.0052 | 0.0026 | 0.0112 | 3.467 to 3.638 | 0.0104 to 0.0120 |
| Ba–Mo from 4.51 Å | 1 | 4.509 | 0.0000 | 0.0044 | 0.0343 | 4.509 to 4.509 | 0.0343 to 0.0343 |
| Re–Mo | 73 | 2.873 | 0.0457 | 0.0015 | 0.0041 | 2.574 to 3.184 | 0.0038 to 0.0048 |
| Ba–Ba | 32 | 4.396 | 0.0043 | 0.0045 | 0.0333 | 4.237 to 4.442 | 0.0200 to 0.0381 |
| Ba–Re from 3.48 Å | 4 | 3.478 | 0.0000 | 0.0023 | 0.0116 | 3.478 to 3.478 | 0.0116 to 0.0116 |
| Ba–Re from 4.35 Å | 3 | 4.370 | 0.0003 | 0.0032 | 0.0222 | 4.348 to 4.391 | 0.0120 to 0.0415 |

### Pair distribution

Every pair within 13.5 Å adds a Gaussian of variance σ² at its distance. With ρᵢⱼ(r) the pairs of two elements per Å and per atom, each counted from both of its atoms, ρ the atoms per Å³ and w an element's weight, G(r) = Σ wᵢ·wⱼ·ρᵢⱼ(r)/(⟨w⟩²·r) − 4πr·ρ. Here ρ = 1/21.561. For X-rays w is taken as the atomic number, and for neutrons it is the natural element's scattering length in pymatgen's table. At 300 K, in 1/Å²:

| r (Å) | X-rays | neutrons |
| --- | --- | --- |
| 1.20 | −0.70 | −0.70 |
| 1.30 | −0.76 | −0.76 |
| 1.40 | −0.82 | −0.82 |
| 1.50 | −0.87 | −0.87 |
| 1.60 | −0.93 | −0.93 |
| 1.70 | −0.99 | −0.99 |
| 1.80 | −1.05 | −1.05 |
| 1.90 | −1.11 | −1.11 |
| 2.00 | −1.17 | −1.17 |
| 2.10 | −1.22 | −1.22 |
| 2.20 | −1.28 | −1.28 |
| 2.30 | −1.34 | −1.34 |
| 2.40 | −1.37 | −1.37 |
| 2.50 | −0.99 | −0.95 |
| 2.60 | 2.05 | 2.55 |
| 2.70 | 10.96 | 13.05 |
| 2.80 | 3.82 | 4.71 |
| 2.90 | −1.30 | −1.26 |
| 3.00 | −0.67 | −0.50 |
| 3.10 | 5.49 | 6.76 |
| 3.20 | 3.19 | 4.05 |
| 3.30 | −1.42 | −1.43 |
| 3.40 | −1.48 | −1.66 |
| 3.50 | −1.28 | −1.54 |
| 3.60 | −1.43 | −1.64 |
| 3.70 | −1.82 | −1.91 |
| 3.80 | −2.11 | −2.15 |
| 3.90 | −2.22 | −2.25 |
| 4.00 | −2.18 | −2.26 |
| 4.10 | −1.86 | −2.10 |
| 4.20 | −0.97 | −1.46 |
| 4.30 | 0.95 | 0.58 |
| 4.40 | 8.17 | 8.92 |
| 4.50 | 5.57 | 5.98 |
| 4.60 | −1.18 | −1.45 |
| 4.70 | −2.44 | −2.59 |
| 4.80 | −2.68 | −2.74 |
| 4.90 | −2.65 | −2.66 |
| 5.00 | −1.93 | −1.82 |
| 5.10 | 4.45 | 5.63 |
| 5.20 | 14.79 | 17.70 |
| 5.30 | 5.00 | 6.19 |
| 5.40 | 2.63 | 3.52 |
| 5.50 | 0.57 | 1.10 |
| 5.60 | −2.54 | −2.59 |
| 5.70 | −2.80 | −2.94 |
| 5.80 | −2.95 | −3.08 |
| 5.90 | −3.14 | −3.25 |
| 6.00 | −3.06 | −3.23 |
| 6.10 | −2.48 | −2.77 |
| 6.20 | −0.05 | −0.22 |
| 6.30 | 0.93 | 0.92 |
| 6.40 | −2.13 | −2.33 |
| 6.50 | −3.28 | −3.44 |
| 6.60 | −3.22 | −3.26 |
| 6.70 | −0.76 | −0.33 |
| 6.80 | 7.96 | 9.89 |
| 6.90 | 8.76 | 10.77 |
| 7.00 | 9.17 | 11.32 |
| 7.10 | 2.42 | 3.21 |
| 7.20 | −2.83 | −3.05 |
| 7.30 | −3.43 | −3.77 |
| 7.40 | −3.16 | −3.61 |
| 7.50 | −1.67 | −2.30 |
| 7.60 | 3.68 | 3.79 |
| 7.70 | 7.73 | 8.62 |
| 7.80 | 0.11 | −0.08 |
| 7.90 | −3.05 | −3.44 |
| 8.00 | −1.43 | −1.33 |

### Kinetic energies and isotopes

An atom's kinetic energy K is half of its share of every mode's energy, and its mean force constant is its mass times its mean square angular frequency. K exceeds the classical 3kT/2 by an amount that, when hot, goes as the force constant over the mass, so among one element's sites the stiffest draws the heavy isotopes most. Modes too soft to count elsewhere are given their classical energy here. For a nominal isotope one unit heavier than the element's mean mass m, whether or not it has one, ln β = (K/kT − 3/2)/(m + 1), to first order in the mass. For the first site below at 300 K that is (41.629/25.852 − 1.5)/(95.95 + 1) = 1.14×10⁻³. Between two phases at equilibrium the difference of their 1000 ln β is the vibrational part of the fractionation, per thousand. In the heaviest elements the nucleus's size matters more.

| Element | Atoms | Nearest neighbour (Å) | K at 20 K (meV) | K at 300 K | K at 600 K | Force constant (N/m) | 1000 ln β at 300 K | At 600 K |
| --- | --- | --- | --- | --- | --- | --- | --- | --- |
| Mo | 1 | 2.691 | 17.901 | 41.629 | 79.000 | 221 | 1.14 | 0.29 |
| Mo | 1 | 2.618 | 16.710 | 41.292 | 78.828 | 194 | 1.00 | 0.25 |
| Mo | 1 | 2.712 | 18.523 | 41.818 | 79.097 | 235 | 1.21 | 0.31 |
| Mo | 1 | 2.703 | 18.193 | 41.713 | 79.043 | 227 | 1.17 | 0.30 |
| Mo | 1 | 2.693 | 18.165 | 41.698 | 79.035 | 226 | 1.17 | 0.30 |
| Mo | 1 | 2.714 | 18.278 | 41.741 | 79.057 | 229 | 1.18 | 0.30 |
| Mo | 1 | 2.715 | 18.577 | 41.833 | 79.104 | 237 | 1.22 | 0.31 |
| Mo | 1 | 2.714 | 18.547 | 41.825 | 79.100 | 236 | 1.22 | 0.31 |
| Mo | 1 | 2.713 | 18.147 | 41.697 | 79.035 | 226 | 1.16 | 0.30 |
| Mo | 1 | 2.710 | 18.137 | 41.695 | 79.034 | 226 | 1.16 | 0.29 |
| Mo | 1 | 2.684 | 18.300 | 41.748 | 79.061 | 230 | 1.18 | 0.30 |
| Mo | 1 | 2.702 | 18.317 | 41.757 | 79.065 | 231 | 1.19 | 0.30 |
| Mo | 1 | 2.574 | 16.905 | 41.343 | 78.854 | 198 | 1.02 | 0.26 |
| Mo | 1 | 2.575 | 16.944 | 41.355 | 78.860 | 199 | 1.03 | 0.26 |
| Mo | 1 | 2.684 | 18.068 | 41.683 | 79.028 | 225 | 1.16 | 0.29 |
| Mo | 1 | 2.691 | 17.901 | 41.629 | 79.000 | 221 | 1.14 | 0.29 |
| Mo | 1 | 2.691 | 18.043 | 41.675 | 79.023 | 224 | 1.16 | 0.29 |
| Mo | 1 | 2.618 | 16.710 | 41.292 | 78.828 | 194 | 1.00 | 0.25 |
| Mo | 1 | 2.714 | 18.553 | 41.824 | 79.100 | 236 | 1.22 | 0.31 |
| Mo | 1 | 2.703 | 18.193 | 41.713 | 79.043 | 227 | 1.17 | 0.30 |
| Mo | 1 | 2.715 | 18.248 | 41.731 | 79.052 | 229 | 1.18 | 0.30 |
| Mo | 1 | 2.716 | 18.540 | 41.823 | 79.099 | 236 | 1.21 | 0.31 |
| Mo | 1 | 2.714 | 18.542 | 41.824 | 79.100 | 236 | 1.22 | 0.31 |
| Mo | 1 | 2.709 | 18.083 | 41.681 | 79.026 | 225 | 1.16 | 0.29 |
| Mo | 1 | 2.712 | 18.060 | 41.673 | 79.023 | 224 | 1.16 | 0.29 |
| Mo | 1 | 2.710 | 18.104 | 41.679 | 79.025 | 224 | 1.16 | 0.29 |
| Mo | 1 | 2.685 | 18.254 | 41.736 | 79.055 | 229 | 1.18 | 0.30 |
| Mo | 1 | 2.698 | 18.248 | 41.734 | 79.054 | 229 | 1.18 | 0.30 |
| Mo | 1 | 2.702 | 18.052 | 41.664 | 79.017 | 223 | 1.15 | 0.29 |
| Mo | 1 | 2.618 | 13.726 | 40.524 | 78.437 | 134 | 0.70 | 0.18 |
| Ba | 1 | 4.350 | 5.003 | 38.983 | 77.659 | 22 | 0.06 | 0.01 |
| Ba | 1 | 4.413 | 5.147 | 38.997 | 77.665 | 24 | 0.06 | 0.02 |
| Ba | 1 | 3.478 | 7.434 | 39.272 | 77.804 | 54 | 0.14 | 0.03 |
| Ba | 1 | 3.467 | 7.159 | 39.237 | 77.786 | 50 | 0.13 | 0.03 |
| Ba | 1 | 4.428 | 5.104 | 38.992 | 77.663 | 23 | 0.06 | 0.01 |
| Ba | 1 | 4.237 | 5.054 | 38.990 | 77.662 | 23 | 0.06 | 0.01 |
| Re | 1 | 2.676 | 12.287 | 40.180 | 78.262 | 209 | 0.29 | 0.07 |
| Re | 1 | 2.714 | 12.599 | 40.223 | 78.284 | 215 | 0.30 | 0.08 |
| Re | 1 | 2.703 | 12.540 | 40.210 | 78.277 | 213 | 0.30 | 0.07 |
| Re | 1 | 2.703 | 12.689 | 40.247 | 78.296 | 219 | 0.30 | 0.08 |
| Re | 1 | 2.574 | 10.402 | 39.815 | 78.078 | 154 | 0.21 | 0.05 |
| Re | 1 | 2.684 | 12.216 | 40.153 | 78.249 | 205 | 0.28 | 0.07 |

## Limits

The motion is harmonic, so the peaks are symmetric. These values have no error bar of their own.
